# Thermoelectric transport: MnSnN6O18, polymorph S1

The bands are VASP's, in r²SCAN, with a Hubbard U where the polymorph has one.

The nominal charges in MnSnN6O18 are Mn +4, Sn +2, N +5 and O -2.

## Thermoelectric transport in MnSnN6O18 (S1)

The values are those of state S1, which stands for the polymorph. The bands, and any rates of scattering, are those of the calculation of the carriers.

### From the bands alone

The Seebeck coefficient S is the mean entropy that a carrier takes with it, over its charge. It depends on how the time between collisions changes with energy, and not on its size, so with few carriers, all of one kind, the bands nearly settle it. Rigid bands are filled to each doping. Two simple models show how much it hangs on the scattering: one time for all carriers, and a rate in proportion to the density of states, as sound waves give. σ/τ is the conductivity for each second of that one time. A mean S is tr(σS)/tr σ, in which each direction counts by its conductivity, so off-diagonal terms can put it outside the three entries shown. The second model's rate can turn the sign of S, which is that model's doing and no prediction. Where heat excites about as many carriers as the doping gives, electrons and holes cancel in S, which then hangs on the gap and on the ratio of their times.

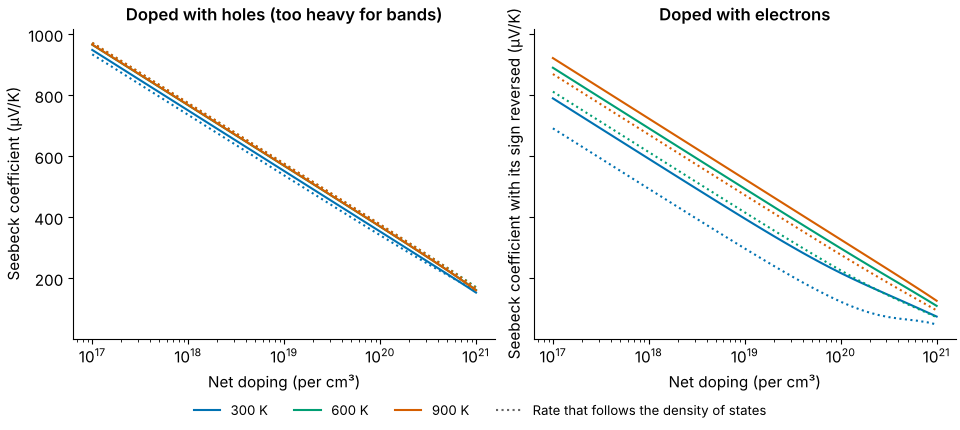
The Seebeck coefficient of MnSnN6O18 (S1) from its bands alone, for grains side by side. Solid lines give every carrier the same time between collisions, and dotted ones a rate of scattering in proportion to the density of states. Where the carriers are too heavy for bands, the values are only formal.

With holes, which are too heavy for band transport, so that these are formal values, BoltzTraP2's sums give the following, with S in μV/K:

| T (K) | Net doping per cm³ | Fermi level into the band (eV) | S xx | S yy | S zz | Mean S | Mean S in the second model | σ/τ (S/(m s)) |
| --- | --- | --- | --- | --- | --- | --- | --- | --- |
| 300 | 10¹⁷ | −0.240 | +952 | +952 | +922 | +949 | +934 | 1.17×10¹⁴ |
| 300 | 3×10¹⁷ | −0.211 | +857 | +857 | +827 | +854 | +840 | 3.51×10¹⁴ |
| 300 | 10¹⁸ | −0.180 | +753 | +753 | +723 | +751 | +736 | 1.17×10¹⁵ |
| 300 | 3×10¹⁸ | −0.152 | +658 | +658 | +628 | +656 | +641 | 3.51×10¹⁵ |
| 300 | 10¹⁹ | −0.121 | +555 | +555 | +525 | +552 | +538 | 1.17×10¹⁶ |
| 300 | 3×10¹⁹ | −0.092 | +460 | +460 | +430 | +457 | +444 | 3.49×10¹⁶ |
| 300 | 10²⁰ | −0.060 | +356 | +356 | +326 | +354 | +342 | 1.15×10¹⁷ |
| 300 | 3×10²⁰ | −0.030 | +261 | +261 | +231 | +259 | +251 | 3.34×10¹⁷ |
| 300 | 10²¹ | +0.007 | +156 | +156 | +125 | +154 | +160 | 1.00×10¹⁸ |
| 600 | 10¹⁷ | −0.520 | +967 | +967 | +952 | +966 | +972 | 7.40×10¹³ |
| 600 | 3×10¹⁷ | −0.463 | +873 | +873 | +857 | +871 | +877 | 2.22×10¹⁴ |
| 600 | 10¹⁸ | −0.400 | +769 | +769 | +753 | +768 | +773 | 7.40×10¹⁴ |
| 600 | 3×10¹⁸ | −0.344 | +674 | +674 | +659 | +673 | +679 | 2.22×10¹⁵ |
| 600 | 10¹⁹ | −0.281 | +570 | +570 | +555 | +569 | +575 | 7.39×10¹⁵ |
| 600 | 3×10¹⁹ | −0.224 | +475 | +475 | +460 | +474 | +480 | 2.21×10¹⁶ |
| 600 | 10²⁰ | −0.161 | +371 | +371 | +356 | +370 | +376 | 7.31×10¹⁶ |
| 600 | 3×10²⁰ | −0.102 | +274 | +274 | +259 | +273 | +280 | 2.14×10¹⁷ |
| 600 | 10²¹ | −0.032 | +163 | +163 | +149 | +162 | +171 | 6.54×10¹⁷ |
| 900 | 10¹⁷ | −0.804 | +967 | +967 | +959 | +967 | +973 | 5.41×10¹³ |
| 900 | 3×10¹⁷ | −0.719 | +873 | +873 | +864 | +872 | +879 | 1.62×10¹⁴ |
| 900 | 10¹⁸ | −0.625 | +769 | +769 | +761 | +768 | +775 | 5.41×10¹⁴ |
| 900 | 3×10¹⁸ | −0.540 | +674 | +674 | +666 | +674 | +680 | 1.62×10¹⁵ |
| 900 | 10¹⁹ | −0.446 | +570 | +570 | +562 | +570 | +577 | 5.40×10¹⁵ |
| 900 | 3×10¹⁹ | −0.361 | +476 | +476 | +467 | +475 | +482 | 1.62×10¹⁶ |
| 900 | 10²⁰ | −0.267 | +371 | +371 | +363 | +370 | +377 | 5.34×10¹⁶ |
| 900 | 3×10²⁰ | −0.179 | +274 | +274 | +266 | +273 | +281 | 1.56×10¹⁷ |
| 900 | 10²¹ | −0.075 | +161 | +161 | +154 | +161 | +169 | 4.76×10¹⁷ |

With four different tenths of the k-points left out of the fit, the mean S at 300 K and 10¹⁹ holes per cm³ is +552.1, +552.0, +552.2 and +552.1.

With electrons, BoltzTraP2's sums give the following, with S in μV/K:

| T (K) | Net doping per cm³ | Fermi level into the band (eV) | S xx | S yy | S zz | Mean S | Mean S in the second model | σ/τ (S/(m s)) |
| --- | --- | --- | --- | --- | --- | --- | --- | --- |
| 300 | 10¹⁷ | −0.165 | −793 | −793 | −744 | −790 | −692 | 1.36×10¹⁵ |
| 300 | 3×10¹⁷ | −0.137 | −699 | −699 | −649 | −696 | −597 | 4.07×10¹⁵ |
| 300 | 10¹⁸ | −0.105 | −595 | −595 | −546 | −592 | −494 | 1.36×10¹⁶ |
| 300 | 3×10¹⁸ | −0.077 | −501 | −501 | −451 | −498 | −400 | 4.06×10¹⁶ |
| 300 | 10¹⁹ | −0.045 | −399 | −399 | −349 | −396 | −298 | 1.35×10¹⁷ |
| 300 | 3×10¹⁹ | −0.014 | −310 | −310 | −257 | −307 | −209 | 4.01×10¹⁷ |
| 300 | 10²⁰ | +0.024 | −221 | −221 | −163 | −218 | −124 | 1.30×10¹⁸ |
| 300 | 3×10²⁰ | +0.068 | −151 | −151 | −85 | −149 | −74 | 3.70×10¹⁸ |
| 300 | 10²¹ | +0.138 | −77 | −77 | −1 | −75 | −49 | 1.09×10¹⁹ |
| 600 | 10¹⁷ | −0.402 | −893 | −893 | −824 | −891 | −812 | 1.11×10¹⁵ |
| 600 | 3×10¹⁷ | −0.346 | −799 | −799 | −729 | −796 | −718 | 3.32×10¹⁵ |
| 600 | 10¹⁸ | −0.283 | −695 | −695 | −625 | −692 | −614 | 1.11×10¹⁶ |
| 600 | 3×10¹⁸ | −0.226 | −600 | −600 | −531 | −598 | −520 | 3.32×10¹⁶ |
| 600 | 10¹⁹ | −0.164 | −497 | −497 | −427 | −494 | −416 | 1.11×10¹⁷ |
| 600 | 3×10¹⁹ | −0.106 | −403 | −403 | −333 | −400 | −324 | 3.30×10¹⁷ |
| 600 | 10²⁰ | −0.040 | −301 | −301 | −231 | −299 | −226 | 1.08×10¹⁸ |
| 600 | 3×10²⁰ | +0.026 | −210 | −210 | −140 | −208 | −147 | 3.12×10¹⁸ |
| 600 | 10²¹ | +0.118 | −111 | −111 | −47 | −110 | −73 | 9.13×10¹⁸ |
| 900 | 10¹⁷ | −0.664 | −924 | −924 | −879 | −922 | −870 | 8.82×10¹⁴ |
| 900 | 3×10¹⁷ | −0.579 | −829 | −829 | −784 | −828 | −775 | 2.64×10¹⁵ |
| 900 | 10¹⁸ | −0.485 | −725 | −725 | −680 | −724 | −671 | 8.82×10¹⁵ |
| 900 | 3×10¹⁸ | −0.400 | −631 | −631 | −586 | −629 | −577 | 2.64×10¹⁶ |
| 900 | 10¹⁹ | −0.306 | −527 | −527 | −482 | −526 | −473 | 8.80×10¹⁶ |
| 900 | 3×10¹⁹ | −0.221 | −432 | −432 | −388 | −431 | −379 | 2.63×10¹⁷ |
| 900 | 10²⁰ | −0.125 | −328 | −328 | −286 | −327 | −278 | 8.65×10¹⁷ |
| 900 | 3×10²⁰ | −0.032 | −234 | −234 | −195 | −233 | −188 | 2.50×10¹⁸ |
| 900 | 10²¹ | +0.086 | −127 | −127 | −110 | −127 | −95 | 7.25×10¹⁸ |

With four different tenths of the k-points left out of the fit, the mean S at 300 K and 10¹⁹ electrons per cm³ is −396.5, −396.1, −397.0 and −396.3.

### Limits

The error bar on a Seebeck coefficient from the bands alone is its largest change when a tenth of the k-points is left out of the fit. That covers the sampling alone, and not the functional or the model. Along [1 0 0] the electrons' mass is over 3, so their motion that way would be by hopping, and band transport's values along it aren't to be believed. Two of the holes' bands meet within 0.1 eV of the edge. The series rounds such a crossing, which can move the mass by more than its error bar. U − J is 2.2 eV on Mn d, as fixed by matching HSE06's moment in this compound. The moments were started parallel, which needn't be the lowest order, and the cell ended with 5.0 μB. That state is kept at every temperature. That parts the two spins' edges by 840 meV for holes and 63 meV for electrons. Once heat disorders the moments both spins would count alike, which can double a band's effective density of states and add up to (k/e) ln 2 to the size of its Seebeck coefficient. Any open shell's filling is the one in which the run settled, and wasn't compared with others. No power factor is given. Moments that heat has disordered would scatter the carriers and change their bands, which this calculation leaves out. The holes are so heavy that they may hop, and the Seebeck coefficient of a band then doesn't apply. The bands are taken as rigid, and as they are at 0 K. Whether the crystal can be doped so far, or survives these temperatures, isn't decided here.
